# Powder patterns and thermal motion: Sr3Y13Al4, polymorph F1

DFT here is VASP in r²SCAN+rVV10.

Sr3Y13Al4 is treated as an alloy, with no charges.

The phonons here are calculated in the learned interatomic potential that was used for the structure search.

A powder pattern is how a laboratory would recognise the phase. The lines' places follow from the cell by Bragg's law, λ = 2d sin θ, and their strengths from the structure factor F = Σ f·exp(−2π² g·U·g)·exp(2πi g·r), summed over the atoms. Here g is the reciprocal vector of length 1/d, r an atom's place, U its tensor of mean square displacements, and f its scattering strength. For X-rays f starts at the atomic number and falls with sin θ/λ, and for neutrons it's a fixed length, which doesn't grow with the atomic number. Both come from standard tables for neutral, natural atoms. The wavelength is set to λ = 1.5406 Å (copper Kα₁) throughout.

Polymorph F1 is an ensemble of orderings. Patterns were simulated for ordering F1-1 (C2/m, 20 atoms) and ordering F1-6 (P1, 60 atoms), which stand for 95% and 5% of its weight at 300 K, each for itself and for any uncalculated orderings that are assigned to it. The drawn pattern is their sum with those weights. Each is a periodic ordering, so disorder within a crystal isn't included.

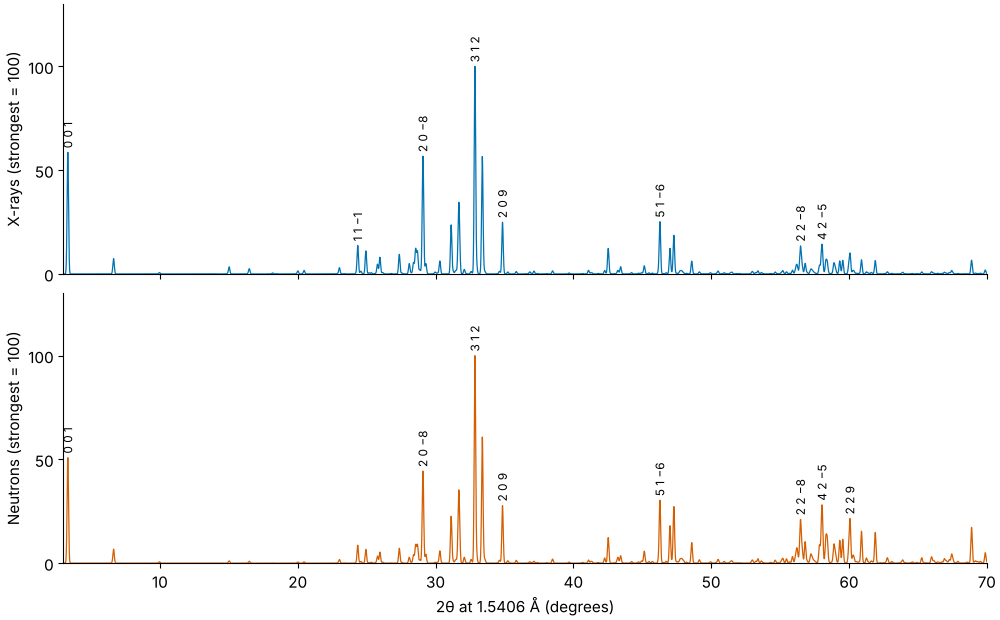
The calculated powder pattern of ordering F1-1 and ordering F1-6, added by their weights as separate crystallites, for X-rays (top) and neutrons (bottom). Lines are given a full width of 0.12°, and some strong peaks are labelled, in the conventional cell of ordering F1-1, by the reflection that adds the most at their top.

## Ordering F1-1

DFT's static cell, in C2/m, has a = 12.528, b = 3.824 and c = 26.657 Å, with α = 90.0°, β = 96.0° and γ = 90.0°. The thermal strain comes from the learned potential's phonons in twelve strained cells. To first order it is the elastic compliance times Σ E·γ/V, where E is a mode's energy with its zero-point part, γ its Grüneisen tensor and V the volume. At 300 K that gives 0.26%, 0.45% and 0.32% along a, b and c. The cell then has a = 12.560, b = 3.841 and c = 26.743 Å, with α = 90.0°, β = 95.9° and γ = 90.0°, which is 1.1% larger in volume. The fractional coordinates are left as DFT's.

### Thermal motion

An atom of mass m has U = Σ E·e·e*/(m·ω²), averaged over the mesh's wave vectors and summed over the branches, where E is a mode's energy with its zero-point part and e the atom's part of its eigenvector. These come from the learned potential's harmonic phonons, on a mesh of 22×12×2. A finite mesh misses a little of the longest waves' motion. At 300 K the distinct sites have the following, in Å², with B = 8π²U for the mean.

| Element and Wyckoff letter | x | y | z | Least U | Middle | Greatest | Mean U | B |
| --- | --- | --- | --- | --- | --- | --- | --- | --- |
| Al i | 0.6088 | 0.5000 | 0.5889 | 0.0107 | 0.0125 | 0.0136 | 0.0123 | 0.97 |
| Al i | 0.6743 | 0.0000 | 0.2342 | 0.0110 | 0.0121 | 0.0139 | 0.0123 | 0.97 |
| Sr i | 0.7786 | 0.0000 | 0.0748 | 0.0157 | 0.0175 | 0.0249 | 0.0194 | 1.53 |
| Sr b | 0.0000 | 0.5000 | 0.0000 | 0.0203 | 0.0318 | 0.0358 | 0.0293 | 2.32 |
| Y i | 0.9413 | 0.5000 | 0.6277 | 0.0092 | 0.0104 | 0.0105 | 0.0101 | 0.79 |
| Y d | 0.0000 | 0.5000 | 0.5000 | 0.0090 | 0.0094 | 0.0121 | 0.0102 | 0.80 |
| Y i | 0.7766 | 0.0000 | 0.5509 | 0.0093 | 0.0104 | 0.0105 | 0.0101 | 0.79 |
| Y i | 0.7823 | 0.5000 | 0.3220 | 0.0089 | 0.0097 | 0.0118 | 0.0101 | 0.80 |
| Y i | 0.5027 | 0.5000 | 0.2701 | 0.0093 | 0.0101 | 0.0106 | 0.0100 | 0.79 |
| Y i | 0.5652 | 0.5000 | 0.1477 | 0.0103 | 0.0113 | 0.0134 | 0.0116 | 0.92 |
| Y i | 0.8404 | 0.5000 | 0.1932 | 0.0102 | 0.0106 | 0.0112 | 0.0107 | 0.84 |

| T (K) | Mean U of Al | Mean U of Sr | Mean U of Y |
| --- | --- | --- | --- |
| 0 | 0.0035 | 0.0028 | 0.0019 |
| 100 | 0.0052 | 0.0080 | 0.0039 |
| 200 | 0.0086 | 0.0152 | 0.0071 |
| 300 | 0.0123 | 0.0227 | 0.0104 |
| 400 | 0.0161 | 0.0302 | 0.0138 |
| 600 | 0.0239 | 0.0451 | 0.0206 |
| 900 | 0.0356 | 0.0676 | 0.0308 |

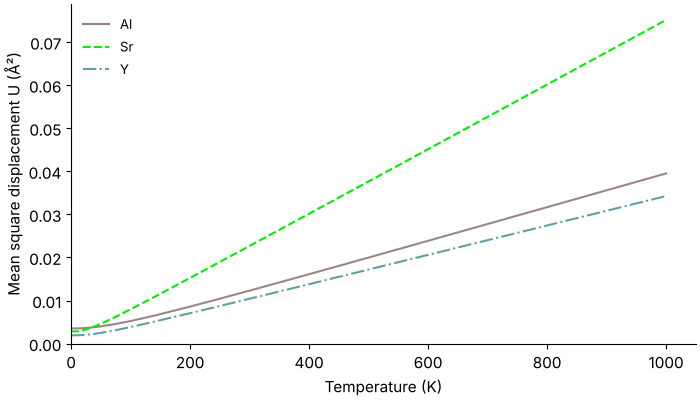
The harmonic mean square displacement along one direction in ordering F1-1, averaged over directions and over each element's atoms. What remains at 0 K is zero-point motion.

### The strongest X-ray line, worked through

For 3 1 2, d = 2.7236 Å, so 2θ = 32.86° and sin θ/λ = 0.1836 per Å. Each element's sum is over its atoms in the calculated cell of 20, and holds their phases and thermal factors.

| Element | f (electrons) | Sum, real part | Imaginary part |
| --- | --- | --- | --- |
| Al | 9.43 | −3.873 | 0.000 |
| Sr | 30.70 | −2.804 | 0.000 |
| Y | 31.35 | −11.811 | 0.000 |

Adding f times each sum gives |F| = 492.9 electrons. The line's strength is |F|² times the number of equivalent reflections, 4, times the Lorentz and polarisation factor (1 + cos²2θ)/(sin²θ·cos θ) = 22.2. Neutrons have the same form without the factor 1 + cos²2θ.

### Lines

From 2θ = 3.1° to 70°, 107 distinct reflections reach 1% of the strongest for X-rays or for neutrons. Reflections that overlap are listed apart.

| h k l | d (Å) | 2θ (°) | Equivalents | X-ray F (electrons) | X-ray strength (strongest = 100) | Neutron F (fm) | Neutron strength (strongest = 100) |
| --- | --- | --- | --- | --- | --- | --- | --- |
| 0 0 1 | 26.6018 | 3.32 | 2 | 50.7 | 56.6 | 12.9 | 49.1 |
| 0 0 2 | 13.3009 | 6.64 | 2 | 36.3 | 7.3 | 9.5 | 6.6 |
| 2 0 −2 | 5.8920 | 15.02 | 2 | 57.2 | 3.5 | 8.7 | 1.1 |
| 2 0 −3 | 5.3733 | 16.48 | 2 | 54.1 | 2.6 | 8.7 | 0.9 |
| 0 0 6 | 4.4336 | 20.01 | 2 | 50.4 | 1.5 | 8.1 | 0.5 |
| 2 0 4 | 4.3365 | 20.46 | 2 | 55.0 | 1.7 | 8.9 | 0.6 |
| 2 0 5 | 3.8596 | 23.03 | 2 | 83.5 | 3.1 | 16.7 | 1.8 |
| 1 1 −1 | 3.6517 | 24.35 | 4 | 133.3 | 13.8 | 27.7 | 8.7 |
| 1 1 −2 | 3.5666 | 24.95 | 4 | 122.9 | 11.2 | 24.8 | 6.7 |
| 2 0 6 | 3.4522 | 25.79 | 2 | 117.3 | 4.8 | 25.9 | 3.4 |
| 1 1 −3 | 3.4288 | 25.97 | 4 | 108.7 | 8.0 | 23.0 | 5.3 |
| 1 1 −4 | 3.2559 | 27.37 | 4 | 125.2 | 9.5 | 28.2 | 7.2 |
| 1 1 4 | 3.1738 | 28.09 | 4 | 93.6 | 5.0 | 18.2 | 2.9 |
| 4 0 −1 | 3.1398 | 28.40 | 2 | 129.0 | 4.7 | 28.4 | 3.4 |
| 4 0 0 | 3.1235 | 28.55 | 2 | 201.4 | 11.3 | 44.2 | 8.2 |
| 4 0 −2 | 3.1128 | 28.66 | 2 | 121.6 | 4.1 | 27.7 | 3.2 |
| 2 0 7 | 3.1081 | 28.70 | 2 | 167.1 | 7.7 | 39.5 | 6.5 |
| 2 0 −8 | 3.0689 | 29.07 | 2 | 361.9 | 35.1 | 81.1 | 26.6 |
| 4 0 1 | 3.0660 | 29.10 | 2 | 212.3 | 12.0 | 47.9 | 9.3 |
| 1 1 −5 | 3.0652 | 29.11 | 4 | 155.3 | 12.9 | 36.9 | 11.0 |
| 4 0 −3 | 3.0457 | 29.30 | 2 | 131.3 | 4.5 | 31.3 | 3.9 |
| 4 0 −4 | 2.9460 | 30.31 | 2 | 159.8 | 6.3 | 39.8 | 5.9 |
| 1 1 −6 | 2.8705 | 31.13 | 4 | 226.1 | 23.6 | 56.3 | 22.6 |
| 3 1 0 | 2.8234 | 31.66 | 4 | 41.3 | 0.8 | 12.3 | 1.1 |
| 4 0 −5 | 2.8231 | 31.67 | 2 | 326.7 | 23.8 | 84.8 | 24.8 |
| 2 0 8 | 2.8177 | 31.73 | 2 | 278.1 | 17.2 | 69.3 | 16.5 |
| 3 1 1 | 2.7874 | 32.09 | 4 | 70.1 | 2.1 | 20.4 | 2.8 |
| 3 1 −3 | 2.7462 | 32.58 | 4 | 53.9 | 1.2 | 16.5 | 1.8 |
| 3 1 2 | 2.7236 | 32.86 | 4 | 492.9 | 100.0 | 124.6 | 100.0 |
| 4 0 −6 | 2.6866 | 33.32 | 2 | 68.3 | 0.9 | 18.2 | 1.0 |
| 1 1 −7 | 2.6811 | 33.39 | 4 | 373.3 | 55.4 | 97.5 | 59.4 |
| 3 1 −4 | 2.6665 | 33.58 | 4 | 47.9 | 0.9 | 15.4 | 1.5 |
| 2 0 9 | 2.5716 | 34.86 | 2 | 372.7 | 25.1 | 98.4 | 28.0 |
| 4 0 −7 | 2.5446 | 35.24 | 2 | 73.0 | 0.9 | 20.0 | 1.1 |
| 1 1 −8 | 2.5024 | 35.86 | 4 | 57.3 | 1.1 | 15.5 | 1.3 |
| 4 0 6 | 2.4383 | 36.83 | 2 | 79.4 | 1.0 | 15.9 | 0.7 |
| 0 0 11 | 2.4183 | 37.15 | 2 | 93.5 | 1.4 | 18.8 | 0.9 |
| 1 1 −9 | 2.3370 | 38.49 | 4 | 70.8 | 1.5 | 19.8 | 1.9 |
| 3 1 7 | 2.1944 | 41.10 | 4 | 81.6 | 1.7 | 18.1 | 1.4 |
| 4 0 −10 | 2.1364 | 42.27 | 2 | 120.6 | 1.7 | 35.2 | 2.5 |
| 1 1 10 | 2.1239 | 42.53 | 4 | 227.7 | 12.1 | 54.8 | 12.1 |
| 6 0 −2 | 2.0903 | 43.25 | 2 | 109.9 | 1.4 | 33.0 | 2.1 |
| 3 1 8 | 2.0819 | 43.43 | 4 | 123.2 | 3.4 | 29.6 | 3.4 |
| 4 0 −11 | 2.0150 | 44.95 | 2 | 73.8 | 0.6 | 23.4 | 1.0 |
| 3 1 −10 | 2.0072 | 45.14 | 4 | 63.2 | 0.8 | 18.7 | 1.3 |
| 2 0 −13 | 2.0065 | 45.15 | 2 | 173.1 | 3.1 | 49.3 | 4.4 |
| 5 1 −6 | 1.9601 | 46.28 | 4 | 361.7 | 25.2 | 93.4 | 30.3 |
| 6 0 4 | 1.9315 | 47.01 | 2 | 364.0 | 12.3 | 103.1 | 18.0 |
| 1 1 −12 | 1.9235 | 47.21 | 4 | 79.4 | 1.2 | 25.1 | 2.1 |
| 0 2 0 | 1.9204 | 47.30 | 2 | 448.3 | 18.4 | 126.6 | 26.9 |
| 3 1 −11 | 1.9033 | 47.75 | 4 | 77.6 | 1.1 | 20.8 | 1.4 |
| 5 1 5 | 1.8942 | 47.99 | 4 | 56.0 | 0.6 | 19.2 | 1.2 |
| 2 0 −14 | 1.8722 | 48.59 | 2 | 259.2 | 5.8 | 76.8 | 9.5 |
| 6 0 −8 | 1.8525 | 49.14 | 2 | 109.3 | 1.0 | 32.2 | 1.6 |
| 3 1 −12 | 1.8057 | 50.50 | 4 | 91.4 | 1.3 | 24.1 | 1.7 |
| 4 0 12 | 1.7261 | 53.01 | 2 | 114.4 | 0.9 | 27.4 | 1.0 |
| 3 1 −13 | 1.7146 | 53.39 | 4 | 104.0 | 1.5 | 27.9 | 2.1 |
| 5 1 8 | 1.7072 | 53.64 | 4 | 72.5 | 0.7 | 19.6 | 1.0 |
| 2 2 6 | 1.6782 | 54.65 | 4 | 84.1 | 0.9 | 23.2 | 1.4 |
| 0 0 16 | 1.6626 | 55.20 | 2 | 130.1 | 1.1 | 35.5 | 1.6 |
| 5 1 −11 | 1.6553 | 55.46 | 4 | 90.5 | 1.0 | 28.6 | 2.1 |
| 5 1 9 | 1.6435 | 55.90 | 4 | 121.8 | 1.9 | 35.5 | 3.2 |
| 4 2 −1 | 1.6383 | 56.09 | 4 | 94.2 | 1.1 | 25.5 | 1.7 |
| 4 2 0 | 1.6359 | 56.18 | 4 | 150.5 | 2.8 | 40.6 | 4.2 |
| 4 2 −2 | 1.6344 | 56.24 | 4 | 88.3 | 1.0 | 24.9 | 1.6 |
| 2 2 7 | 1.6337 | 56.26 | 4 | 123.5 | 1.9 | 36.2 | 3.3 |
| 3 1 −14 | 1.6298 | 56.41 | 4 | 132.6 | 2.2 | 36.7 | 3.4 |
| 2 2 −8 | 1.6279 | 56.48 | 4 | 273.0 | 9.1 | 75.1 | 14.1 |
| 4 2 1 | 1.6275 | 56.50 | 4 | 165.7 | 3.4 | 45.8 | 5.3 |
| 6 0 9 | 1.6255 | 56.57 | 2 | 143.4 | 1.3 | 39.1 | 1.9 |
| 7 1 −2 | 1.6250 | 56.59 | 4 | 70.1 | 0.6 | 21.8 | 1.2 |
| 7 1 −1 | 1.6248 | 56.60 | 4 | 72.9 | 0.6 | 21.6 | 1.2 |
| 4 2 −3 | 1.6245 | 56.61 | 4 | 96.5 | 1.1 | 28.5 | 2.0 |
| 7 1 −3 | 1.6192 | 56.81 | 4 | 186.7 | 4.2 | 59.8 | 8.9 |
| 7 1 0 | 1.6186 | 56.84 | 4 | 76.9 | 0.7 | 21.7 | 1.2 |
| 4 2 −4 | 1.6088 | 57.22 | 4 | 119.7 | 1.7 | 36.7 | 3.3 |
| 7 1 1 | 1.6066 | 57.30 | 4 | 102.2 | 1.2 | 28.3 | 2.0 |
| 3 1 13 | 1.6047 | 57.38 | 4 | 92.0 | 1.0 | 22.7 | 1.3 |
| 6 0 −12 | 1.6021 | 57.48 | 2 | 111.9 | 0.7 | 31.1 | 1.2 |
| 5 1 −12 | 1.5924 | 57.86 | 4 | 177.0 | 3.6 | 57.3 | 7.9 |
| 7 1 2 | 1.5891 | 57.99 | 4 | 207.3 | 5.0 | 58.0 | 8.1 |
| 4 2 −5 | 1.5879 | 58.04 | 4 | 253.8 | 7.4 | 80.4 | 15.5 |
| 2 2 8 | 1.5869 | 58.08 | 4 | 211.7 | 5.2 | 64.6 | 10.0 |
| 5 1 10 | 1.5809 | 58.32 | 4 | 229.3 | 6.0 | 70.0 | 11.7 |
| 1 1 15 | 1.5784 | 58.42 | 4 | 209.8 | 5.0 | 65.2 | 10.1 |
| 7 1 3 | 1.5668 | 58.90 | 4 | 197.6 | 4.3 | 56.4 | 7.5 |
| 0 0 17 | 1.5648 | 58.98 | 2 | 181.1 | 1.8 | 50.7 | 3.0 |
| 6 0 10 | 1.5636 | 59.03 | 2 | 158.0 | 1.4 | 44.4 | 2.3 |
| 8 0 −4 | 1.5564 | 59.33 | 2 | 329.2 | 5.9 | 94.0 | 10.3 |
| 3 1 −15 | 1.5512 | 59.55 | 4 | 241.8 | 6.4 | 69.1 | 11.0 |
| 6 0 −13 | 1.5408 | 59.99 | 2 | 270.4 | 3.9 | 78.0 | 6.9 |
| 2 2 9 | 1.5387 | 60.08 | 4 | 292.7 | 9.1 | 93.4 | 19.9 |
| 4 0 −16 | 1.5344 | 60.27 | 2 | 147.9 | 1.2 | 47.6 | 2.6 |
| 5 1 11 | 1.5199 | 60.91 | 4 | 258.1 | 6.9 | 83.3 | 15.5 |
| 7 1 −8 | 1.5118 | 61.26 | 4 | 98.5 | 1.0 | 33.2 | 2.4 |
| 1 1 16 | 1.4977 | 61.91 | 4 | 255.3 | 6.5 | 82.7 | 14.9 |
| 7 1 −9 | 1.4789 | 62.78 | 4 | 96.7 | 0.9 | 33.2 | 2.3 |
| 1 1 −17 | 1.4554 | 63.91 | 4 | 86.2 | 0.7 | 24.5 | 1.3 |
| 4 2 −10 | 1.4282 | 65.28 | 4 | 98.0 | 0.9 | 33.8 | 2.3 |
| 6 2 −2 | 1.4142 | 66.01 | 4 | 89.6 | 0.7 | 31.7 | 2.0 |
| 8 0 −10 | 1.4116 | 66.15 | 2 | 93.0 | 0.4 | 33.8 | 1.1 |
| 2 0 −19 | 1.3972 | 66.92 | 2 | 137.8 | 0.8 | 46.4 | 2.1 |
| 8 0 7 | 1.3950 | 67.03 | 2 | 91.1 | 0.3 | 32.6 | 1.0 |
| 2 2 −13 | 1.3874 | 67.45 | 4 | 139.9 | 1.6 | 46.8 | 4.2 |
| 1 1 −18 | 1.3855 | 67.55 | 4 | 68.7 | 0.4 | 24.6 | 1.2 |
| 6 2 4 | 1.3618 | 68.89 | 4 | 289.7 | 6.7 | 96.0 | 17.3 |
| 4 0 17 | 1.3449 | 69.89 | 2 | 220.5 | 1.9 | 73.8 | 5.0 |

## Ordering F1-6

DFT's static cell, in P1, has a = 8.481, b = 8.484 and c = 26.775 Å, with α = 85.6°, β = 85.4° and γ = 83.9°. The thermal strain comes from the learned potential's phonons in twelve strained cells. To first order it is the elastic compliance times Σ E·γ/V, where E is a mode's energy with its zero-point part, γ its Grüneisen tensor and V the volume. At 300 K that gives 0.28%, 0.28% and 0.60% along a, b and c. The cell then has a = 8.504, b = 8.507 and c = 26.937 Å, with α = 85.6°, β = 85.5° and γ = 84.1°, which is 1.2% larger in volume. The fractional coordinates are left as DFT's.

### Thermal motion

An atom of mass m has U = Σ E·e·e*/(m·ω²), averaged over the mesh's wave vectors and summed over the branches, where E is a mode's energy with its zero-point part and e the atom's part of its eigenvector. These come from the learned potential's harmonic phonons, on a mesh of 10×10×4. A finite mesh misses a little of the longest waves' motion. At 300 K the distinct sites have the following, in Å², with B = 8π²U for the mean.

| Element and Wyckoff letter | x | y | z | Least U | Middle | Greatest | Mean U | B |
| --- | --- | --- | --- | --- | --- | --- | --- | --- |
| Al a | 0.2224 | 0.5571 | 0.0909 | 0.0108 | 0.0124 | 0.0139 | 0.0124 | 0.98 |
| Al a | 0.1084 | 0.1077 | 0.9135 | 0.0107 | 0.0126 | 0.0137 | 0.0124 | 0.98 |
| Al a | 0.3260 | 0.3266 | 0.7392 | 0.0114 | 0.0134 | 0.0147 | 0.0132 | 1.04 |
| Al a | 0.0039 | 0.3397 | 0.2681 | 0.0109 | 0.0123 | 0.0141 | 0.0125 | 0.98 |
| Al a | 0.8920 | 0.8911 | 0.0914 | 0.0106 | 0.0126 | 0.0139 | 0.0124 | 0.98 |
| Al a | 0.7741 | 0.4400 | 0.9133 | 0.0106 | 0.0128 | 0.0139 | 0.0125 | 0.98 |
| Al a | 0.9923 | 0.6576 | 0.7400 | 0.0125 | 0.0131 | 0.0159 | 0.0138 | 1.09 |
| Al a | 0.6723 | 0.6750 | 0.2663 | 0.0111 | 0.0123 | 0.0139 | 0.0124 | 0.98 |
| Al a | 0.5567 | 0.2267 | 0.0913 | 0.0106 | 0.0126 | 0.0139 | 0.0124 | 0.98 |
| Al a | 0.4421 | 0.7757 | 0.9136 | 0.0107 | 0.0127 | 0.0137 | 0.0123 | 0.97 |
| Al a | 0.6633 | 0.9910 | 0.7397 | 0.0115 | 0.0134 | 0.0145 | 0.0131 | 1.04 |
| Al a | 0.3386 | 0.0084 | 0.2660 | 0.0112 | 0.0121 | 0.0139 | 0.0124 | 0.98 |
| Sr a | 0.2771 | 0.6027 | 0.6386 | 0.0127 | 0.0153 | 0.0169 | 0.0149 | 1.18 |
| Sr a | 0.2395 | 0.2218 | 0.5637 | 0.0176 | 0.0187 | 0.0270 | 0.0211 | 1.67 |
| Sr a | 0.8184 | 0.1592 | 0.4905 | 0.0203 | 0.0257 | 0.0391 | 0.0284 | 2.24 |
| Sr a | 0.1047 | 0.4414 | 0.4250 | 0.0144 | 0.0170 | 0.0221 | 0.0178 | 1.41 |
| Sr a | 0.9384 | 0.9433 | 0.6384 | 0.0127 | 0.0151 | 0.0170 | 0.0149 | 1.18 |
| Sr a | 0.8735 | 0.5406 | 0.5660 | 0.0165 | 0.0194 | 0.0261 | 0.0207 | 1.63 |
| Sr a | 0.5052 | 0.5035 | 0.4862 | 0.0201 | 0.0224 | 0.0315 | 0.0247 | 1.95 |
| Sr a | 0.5546 | 0.8895 | 0.5621 | 0.0189 | 0.0209 | 0.0266 | 0.0221 | 1.75 |
| Sr a | 0.1583 | 0.8373 | 0.4874 | 0.0189 | 0.0243 | 0.0273 | 0.0235 | 1.86 |
| Y a | 0.8910 | 0.2259 | 0.1296 | 0.0092 | 0.0106 | 0.0106 | 0.0101 | 0.80 |
| Y a | 0.8330 | 0.1662 | 0.0023 | 0.0091 | 0.0096 | 0.0120 | 0.0102 | 0.81 |
| Y a | 0.2229 | 0.2223 | 0.0533 | 0.0093 | 0.0104 | 0.0108 | 0.0102 | 0.80 |
| Y a | 0.1088 | 0.4426 | 0.9519 | 0.0093 | 0.0104 | 0.0107 | 0.0101 | 0.80 |
| Y a | 0.0531 | 0.3825 | 0.8249 | 0.0093 | 0.0102 | 0.0118 | 0.0105 | 0.83 |
| Y a | 0.4403 | 0.4430 | 0.8735 | 0.0093 | 0.0107 | 0.0111 | 0.0104 | 0.82 |
| Y a | 0.3335 | 0.6674 | 0.7705 | 0.0102 | 0.0103 | 0.0115 | 0.0106 | 0.84 |
| Y a | 0.9981 | 0.3354 | 0.6941 | 0.0107 | 0.0112 | 0.0131 | 0.0116 | 0.92 |
| Y a | 0.0630 | 0.0594 | 0.3538 | 0.0100 | 0.0111 | 0.0135 | 0.0116 | 0.91 |
| Y a | 0.3370 | 0.3344 | 0.3107 | 0.0101 | 0.0111 | 0.0119 | 0.0110 | 0.87 |
| Y a | 0.0002 | 0.0007 | 0.2313 | 0.0093 | 0.0105 | 0.0106 | 0.0101 | 0.80 |
| Y a | 0.2802 | 0.2834 | 0.1807 | 0.0090 | 0.0100 | 0.0115 | 0.0102 | 0.80 |
| Y a | 0.5557 | 0.5626 | 0.1301 | 0.0093 | 0.0103 | 0.0107 | 0.0101 | 0.80 |
| Y a | 0.4989 | 0.5004 | 0.0023 | 0.0091 | 0.0097 | 0.0119 | 0.0102 | 0.81 |
| Y a | 0.8881 | 0.5568 | 0.0534 | 0.0094 | 0.0104 | 0.0108 | 0.0102 | 0.81 |
| Y a | 0.7770 | 0.7753 | 0.9514 | 0.0093 | 0.0104 | 0.0106 | 0.0101 | 0.80 |
| Y a | 0.7169 | 0.7183 | 0.8248 | 0.0093 | 0.0102 | 0.0118 | 0.0105 | 0.83 |
| Y a | 0.1090 | 0.7740 | 0.8734 | 0.0094 | 0.0104 | 0.0110 | 0.0102 | 0.81 |
| Y a | 0.0039 | 0.9985 | 0.7707 | 0.0102 | 0.0104 | 0.0116 | 0.0108 | 0.85 |
| Y a | 0.6706 | 0.6631 | 0.6938 | 0.0107 | 0.0110 | 0.0127 | 0.0115 | 0.91 |
| Y a | 0.7225 | 0.3995 | 0.3540 | 0.0102 | 0.0112 | 0.0135 | 0.0116 | 0.92 |
| Y a | 0.7653 | 0.7901 | 0.4173 | 0.0138 | 0.0155 | 0.0184 | 0.0159 | 1.26 |
| Y a | 0.9987 | 0.6728 | 0.3107 | 0.0101 | 0.0111 | 0.0119 | 0.0110 | 0.87 |
| Y a | 0.6654 | 0.3364 | 0.2313 | 0.0093 | 0.0105 | 0.0106 | 0.0101 | 0.80 |
| Y a | 0.9481 | 0.6154 | 0.1808 | 0.0090 | 0.0099 | 0.0115 | 0.0102 | 0.80 |
| Y a | 0.2277 | 0.8908 | 0.1301 | 0.0093 | 0.0103 | 0.0107 | 0.0101 | 0.80 |
| Y a | 0.1663 | 0.8329 | 0.0022 | 0.0092 | 0.0097 | 0.0118 | 0.0102 | 0.81 |
| Y a | 0.5577 | 0.8922 | 0.0523 | 0.0093 | 0.0103 | 0.0105 | 0.0100 | 0.79 |
| Y a | 0.4434 | 0.1112 | 0.9510 | 0.0093 | 0.0105 | 0.0109 | 0.0102 | 0.81 |
| Y a | 0.3837 | 0.0491 | 0.8251 | 0.0094 | 0.0103 | 0.0117 | 0.0105 | 0.83 |
| Y a | 0.7763 | 0.1062 | 0.8733 | 0.0093 | 0.0107 | 0.0112 | 0.0104 | 0.82 |
| Y a | 0.6669 | 0.3326 | 0.7716 | 0.0100 | 0.0109 | 0.0114 | 0.0107 | 0.85 |
| Y a | 0.6044 | 0.2678 | 0.6509 | 0.0112 | 0.0137 | 0.0141 | 0.0130 | 1.03 |
| Y a | 0.3423 | 0.0048 | 0.6926 | 0.0100 | 0.0113 | 0.0128 | 0.0114 | 0.90 |
| Y a | 0.4037 | 0.7418 | 0.3545 | 0.0104 | 0.0105 | 0.0131 | 0.0113 | 0.89 |
| Y a | 0.4510 | 0.1008 | 0.4182 | 0.0132 | 0.0152 | 0.0190 | 0.0158 | 1.25 |
| Y a | 0.6699 | 0.0075 | 0.3098 | 0.0099 | 0.0110 | 0.0111 | 0.0107 | 0.84 |
| Y a | 0.3314 | 0.6674 | 0.2337 | 0.0094 | 0.0104 | 0.0109 | 0.0102 | 0.81 |
| Y a | 0.6124 | 0.9480 | 0.1799 | 0.0090 | 0.0101 | 0.0115 | 0.0102 | 0.81 |

| T (K) | Mean U of Al | Mean U of Sr | Mean U of Y |
| --- | --- | --- | --- |
| 0 | 0.0035 | 0.0027 | 0.0020 |
| 100 | 0.0054 | 0.0074 | 0.0040 |
| 200 | 0.0088 | 0.0141 | 0.0074 |
| 300 | 0.0126 | 0.0209 | 0.0109 |
| 400 | 0.0166 | 0.0278 | 0.0144 |
| 600 | 0.0246 | 0.0416 | 0.0215 |
| 900 | 0.0366 | 0.0623 | 0.0322 |

### The strongest X-ray line, worked through

For 0 0 1, d = 26.7901 Å, so 2θ = 3.30° and sin θ/λ = 0.0187 per Å. Each element's sum is over its atoms in the calculated cell of 60, and holds their phases and thermal factors.

| Element | f (electrons) | Sum, real part | Imaginary part |
| --- | --- | --- | --- |
| Al | 12.91 | 4.575 | 0.065 |
| Sr | 37.80 | −7.928 | −2.023 |
| Y | 38.80 | 9.907 | 2.748 |

Adding f times each sum gives |F| = 147.1 electrons. The line's strength is |F|² times the number of equivalent reflections, 2, times the Lorentz and polarisation factor (1 + cos²2θ)/(sin²θ·cos θ) = 2416.1. Neutrons have the same form without the factor 1 + cos²2θ.

### Lines

From 2θ = 3.1° to 70°, 188 distinct reflections reach 1% of the strongest for X-rays or for neutrons. These are the 150 strongest. Reflections that overlap are listed apart.

| h k l | d (Å) | 2θ (°) | Equivalents | X-ray F (electrons) | X-ray strength (strongest = 100) | Neutron F (fm) | Neutron strength (strongest = 100) |
| --- | --- | --- | --- | --- | --- | --- | --- |
| 0 0 1 | 26.7901 | 3.30 | 2 | 147.1 | 100.0 | 37.6 | 96.9 |
| 0 0 2 | 13.3951 | 6.59 | 2 | 100.3 | 11.6 | 26.2 | 11.7 |
| 1 1 2 | 5.9316 | 14.92 | 2 | 164.2 | 6.0 | 25.9 | 2.3 |
| 1 1 3 | 5.4113 | 16.37 | 2 | 166.9 | 5.1 | 27.0 | 2.1 |
| 0 0 6 | 4.4650 | 19.87 | 2 | 146.0 | 2.6 | 21.4 | 0.9 |
| 1 1 −4 | 4.3614 | 20.35 | 2 | 137.7 | 2.2 | 21.7 | 0.9 |
| 1 1 −5 | 3.8823 | 22.89 | 2 | 214.0 | 4.2 | 42.4 | 2.6 |
| 2 −1 1 | 3.6161 | 24.60 | 2 | 394.3 | 12.3 | 80.7 | 8.3 |
| −1 2 1 | 3.6152 | 24.61 | 2 | 411.4 | 13.3 | 84.4 | 9.1 |
| 2 −1 2 | 3.5358 | 25.17 | 2 | 369.0 | 10.2 | 75.3 | 6.9 |
| −1 2 2 | 3.5329 | 25.19 | 2 | 342.4 | 8.8 | 69.6 | 5.9 |
| 1 1 −6 | 3.4729 | 25.63 | 2 | 326.7 | 7.7 | 72.2 | 6.1 |
| 1 1 7 | 3.4314 | 25.95 | 2 | 163.4 | 1.9 | 35.3 | 1.4 |
| 2 −1 3 | 3.4042 | 26.16 | 2 | 319.8 | 7.1 | 68.1 | 5.3 |
| −1 2 3 | 3.3998 | 26.19 | 2 | 308.9 | 6.6 | 65.5 | 4.9 |
| 2 −1 4 | 3.2380 | 27.52 | 2 | 378.6 | 8.9 | 85.8 | 7.6 |
| −1 2 4 | 3.2326 | 27.57 | 2 | 374.7 | 8.7 | 84.7 | 7.4 |
| 2 2 1 | 3.1589 | 28.23 | 2 | 396.8 | 9.3 | 87.6 | 7.5 |
| 1 −2 4 | 3.1579 | 28.24 | 2 | 288.2 | 4.9 | 58.2 | 3.3 |
| −2 1 4 | 3.1513 | 28.30 | 2 | 289.3 | 4.9 | 58.4 | 3.3 |
| 2 2 0 | 3.1419 | 28.38 | 2 | 642.8 | 24.1 | 142.1 | 19.6 |
| 2 2 2 | 3.1323 | 28.47 | 2 | 357.7 | 7.4 | 81.7 | 6.4 |
| 1 1 −7 | 3.1271 | 28.52 | 2 | 518.3 | 15.5 | 122.3 | 14.4 |
| 1 1 8 | 3.0921 | 28.85 | 2 | 1054.4 | 62.5 | 235.9 | 52.4 |
| 2 2 −1 | 3.0836 | 28.93 | 2 | 616.1 | 21.2 | 137.3 | 17.7 |
| 2 2 3 | 3.0655 | 29.11 | 2 | 379.7 | 8.0 | 90.7 | 7.6 |
| 2 −1 5 | 3.0535 | 29.22 | 2 | 473.2 | 12.3 | 112.7 | 11.7 |
| −1 2 5 | 3.0477 | 29.28 | 2 | 482.0 | 12.7 | 114.7 | 12.0 |
| 2 2 4 | 2.9658 | 30.11 | 2 | 469.6 | 11.3 | 117.1 | 11.9 |
| 2 −1 6 | 2.8640 | 31.21 | 2 | 675.8 | 21.7 | 168.0 | 22.9 |
| −1 2 6 | 2.8582 | 31.27 | 2 | 725.1 | 24.9 | 180.3 | 26.3 |
| 2 2 5 | 2.8427 | 31.44 | 2 | 974.5 | 44.4 | 252.0 | 50.9 |
| 1 1 −8 | 2.8352 | 31.53 | 2 | 902.8 | 37.9 | 223.9 | 39.9 |
| 0 3 −1 | 2.7789 | 32.19 | 2 | 237.9 | 2.5 | 67.4 | 3.5 |
| 3 0 −1 | 2.7762 | 32.22 | 2 | 282.9 | 3.6 | 78.7 | 4.7 |
| 0 3 −2 | 2.7168 | 32.94 | 2 | 1458.6 | 90.0 | 369.0 | 100.0 |
| 3 0 −2 | 2.7133 | 32.99 | 2 | 1447.0 | 88.3 | 366.4 | 98.3 |
| 2 2 6 | 2.7057 | 33.08 | 2 | 234.5 | 2.3 | 62.3 | 2.8 |
| 2 −1 7 | 2.6787 | 33.42 | 2 | 1118.5 | 51.3 | 291.8 | 60.8 |
| −1 2 7 | 2.6731 | 33.50 | 2 | 1091.7 | 48.6 | 285.5 | 58.0 |
| 3 0 4 | 2.6619 | 33.64 | 2 | 162.1 | 1.1 | 52.9 | 2.0 |
| 0 3 4 | 2.6599 | 33.67 | 2 | 153.6 | 1.0 | 50.7 | 1.8 |
| 1 1 −9 | 2.5878 | 34.63 | 2 | 1072.8 | 43.7 | 283.4 | 53.7 |
| 2 2 7 | 2.5629 | 34.98 | 2 | 217.3 | 1.8 | 58.6 | 2.3 |
| 2 2 −6 | 2.4521 | 36.62 | 2 | 239.3 | 1.9 | 50.0 | 1.5 |
| 0 0 11 | 2.4355 | 36.88 | 2 | 226.1 | 1.7 | 46.7 | 1.3 |
| 2 −1 9 | 2.3400 | 38.44 | 2 | 191.3 | 1.1 | 53.6 | 1.6 |
| −1 2 9 | 2.3351 | 38.52 | 2 | 196.6 | 1.2 | 54.8 | 1.7 |
| 0 3 −7 | 2.1966 | 41.06 | 2 | 282.5 | 2.1 | 65.3 | 2.1 |
| 3 0 −7 | 2.1924 | 41.14 | 2 | 284.2 | 2.1 | 65.7 | 2.1 |
| 2 2 10 | 2.1523 | 41.94 | 2 | 347.3 | 3.0 | 101.2 | 4.9 |
| 1 −2 10 | 2.1283 | 42.44 | 2 | 628.9 | 9.6 | 151.1 | 10.6 |
| −2 1 10 | 2.1237 | 42.53 | 2 | 626.1 | 9.4 | 150.4 | 10.4 |
| 3 3 2 | 2.1032 | 42.97 | 2 | 353.7 | 2.9 | 107.2 | 5.2 |
| 0 3 −8 | 2.0854 | 43.36 | 2 | 350.5 | 2.8 | 82.0 | 3.0 |
| 3 0 −8 | 2.0813 | 43.44 | 2 | 350.0 | 2.8 | 82.0 | 3.0 |
| 2 2 11 | 2.0301 | 44.60 | 2 | 213.4 | 1.0 | 69.9 | 2.1 |
| 1 1 13 | 2.0215 | 44.80 | 2 | 548.2 | 6.4 | 154.9 | 10.1 |
| 3 3 −3 | 1.9936 | 45.46 | 2 | 281.0 | 1.6 | 84.8 | 3.0 |
| 4 1 6 | 1.9645 | 46.17 | 2 | 1051.7 | 22.1 | 271.3 | 29.4 |
| 1 4 6 | 1.9634 | 46.20 | 2 | 1065.6 | 22.7 | 274.9 | 30.2 |
| 3 3 −4 | 1.9423 | 46.73 | 2 | 1032.8 | 20.8 | 292.6 | 33.6 |
| 2 −1 12 | 1.9302 | 47.04 | 2 | 224.7 | 1.0 | 71.0 | 2.0 |
| −1 2 12 | 1.9265 | 47.14 | 2 | 217.6 | 0.9 | 69.5 | 1.9 |
| 3 3 7 | 1.9238 | 47.21 | 2 | 214.9 | 0.9 | 69.6 | 1.9 |
| 0 0 14 | 1.9136 | 47.47 | 2 | 268.8 | 1.4 | 69.5 | 1.8 |
| 3 −3 0 | 1.8981 | 47.89 | 2 | 1327.4 | 32.5 | 376.6 | 53.3 |
| 1 1 14 | 1.8862 | 48.21 | 2 | 765.2 | 10.6 | 225.5 | 18.9 |
| 3 3 8 | 1.8654 | 48.78 | 2 | 293.1 | 1.5 | 87.4 | 2.8 |
| 3 0 12 | 1.8129 | 50.29 | 2 | 280.7 | 1.3 | 73.7 | 1.9 |
| 0 3 12 | 1.8101 | 50.37 | 2 | 281.0 | 1.3 | 73.8 | 1.9 |
| 3 3 9 | 1.8038 | 50.56 | 2 | 254.4 | 1.1 | 68.8 | 1.6 |
| 0 0 15 | 1.7860 | 51.10 | 2 | 315.1 | 1.6 | 84.2 | 2.4 |
| 3 3 10 | 1.7405 | 52.54 | 2 | 284.9 | 1.2 | 75.9 | 1.9 |
| 3 0 13 | 1.7221 | 53.14 | 2 | 317.7 | 1.5 | 86.2 | 2.4 |
| 0 3 13 | 1.7195 | 53.23 | 2 | 328.5 | 1.6 | 89.2 | 2.5 |
| 3 3 11 | 1.6768 | 54.69 | 2 | 287.6 | 1.1 | 78.6 | 1.9 |
| 0 0 16 | 1.6744 | 54.78 | 2 | 424.8 | 2.4 | 117.7 | 4.2 |
| 4 1 11 | 1.6624 | 55.21 | 2 | 276.9 | 1.0 | 86.9 | 2.2 |
| 1 4 11 | 1.6607 | 55.27 | 2 | 282.3 | 1.1 | 89.1 | 2.4 |
| 1 4 −9 | 1.6488 | 55.70 | 2 | 354.7 | 1.6 | 102.9 | 3.1 |
| 4 1 −9 | 1.6464 | 55.79 | 2 | 345.5 | 1.6 | 100.2 | 2.9 |
| 3 0 14 | 1.6376 | 56.12 | 2 | 397.5 | 2.0 | 111.7 | 3.6 |
| 0 3 14 | 1.6351 | 56.21 | 2 | 432.7 | 2.4 | 121.6 | 4.3 |
| 3 3 −9 | 1.6347 | 56.23 | 2 | 495.6 | 3.1 | 137.3 | 5.4 |
| −1 5 1 | 1.6272 | 56.51 | 2 | 281.7 | 1.0 | 76.8 | 1.7 |
| 5 −1 1 | 1.6267 | 56.53 | 2 | 281.3 | 1.0 | 77.0 | 1.7 |
| 1 −5 0 | 1.6251 | 56.59 | 2 | 452.3 | 2.6 | 123.5 | 4.4 |
| 5 −1 0 | 1.6242 | 56.62 | 2 | 497.4 | 3.1 | 136.0 | 5.3 |
| 2 −4 7 | 1.6242 | 56.62 | 2 | 375.9 | 1.8 | 110.3 | 3.5 |
| 2 5 3 | 1.6241 | 56.63 | 2 | 535.6 | 3.6 | 171.3 | 8.4 |
| 5 2 3 | 1.6239 | 56.63 | 2 | 546.5 | 3.8 | 174.4 | 8.7 |
| −4 2 7 | 1.6210 | 56.74 | 2 | 372.2 | 1.7 | 109.0 | 3.4 |
| 4 −2 8 | 1.6190 | 56.82 | 2 | 781.0 | 7.6 | 215.6 | 13.2 |
| 1 −5 1 | 1.6171 | 56.90 | 2 | 494.9 | 3.0 | 135.9 | 5.2 |
| −2 4 8 | 1.6163 | 56.92 | 2 | 787.8 | 7.7 | 217.5 | 13.4 |
| −5 1 1 | 1.6158 | 56.94 | 2 | 461.2 | 2.6 | 126.5 | 4.5 |
| 5 −1 3 | 1.6139 | 57.02 | 2 | 260.8 | 0.8 | 77.6 | 1.7 |
| 3 3 12 | 1.6138 | 57.02 | 2 | 323.5 | 1.3 | 91.0 | 2.3 |
| −1 5 3 | 1.6137 | 57.03 | 2 | 284.1 | 1.0 | 84.0 | 2.0 |
| 2 5 −1 | 1.6114 | 57.11 | 2 | 303.3 | 1.1 | 83.8 | 2.0 |
| 5 2 −1 | 1.6104 | 57.15 | 2 | 293.2 | 1.1 | 81.1 | 1.9 |
| 4 1 12 | 1.5998 | 57.57 | 2 | 522.9 | 3.3 | 168.3 | 7.9 |
| 5 −1 4 | 1.5991 | 57.60 | 2 | 317.0 | 1.2 | 98.0 | 2.7 |
| −1 5 4 | 1.5984 | 57.62 | 2 | 383.3 | 1.8 | 118.0 | 3.9 |
| 1 4 12 | 1.5980 | 57.64 | 2 | 526.8 | 3.4 | 169.3 | 8.0 |
| 2 5 −2 | 1.5940 | 57.80 | 2 | 680.2 | 5.6 | 191.9 | 10.2 |
| 5 2 −2 | 1.5929 | 57.84 | 2 | 701.5 | 5.9 | 198.0 | 10.8 |
| 1 4 −10 | 1.5864 | 58.10 | 2 | 738.6 | 6.5 | 224.1 | 13.8 |
| 1 −2 15 | 1.5855 | 58.13 | 2 | 672.6 | 5.4 | 207.3 | 11.8 |
| 4 1 −10 | 1.5840 | 58.19 | 2 | 766.0 | 6.9 | 232.6 | 14.8 |
| −2 1 15 | 1.5827 | 58.25 | 2 | 684.2 | 5.5 | 211.5 | 12.2 |
| 5 −1 5 | 1.5790 | 58.40 | 2 | 762.0 | 6.8 | 241.3 | 15.9 |
| 2 −4 8 | 1.5789 | 58.40 | 2 | 646.5 | 4.9 | 196.9 | 10.6 |
| −1 5 5 | 1.5781 | 58.43 | 2 | 733.2 | 6.3 | 233.1 | 14.8 |
| 0 0 17 | 1.5759 | 58.52 | 2 | 512.6 | 3.1 | 142.3 | 5.5 |
| −4 2 8 | 1.5756 | 58.53 | 2 | 715.6 | 6.0 | 218.2 | 12.9 |
| 3 3 −10 | 1.5725 | 58.66 | 2 | 410.6 | 2.0 | 112.3 | 3.4 |
| 2 5 −3 | 1.5717 | 58.70 | 2 | 542.0 | 3.4 | 152.9 | 6.3 |
| 5 2 −3 | 1.5704 | 58.75 | 2 | 521.1 | 3.1 | 146.9 | 5.8 |
| 4 4 4 | 1.5662 | 58.92 | 2 | 940.2 | 10.2 | 267.2 | 19.2 |
| 3 0 15 | 1.5591 | 59.22 | 2 | 726.0 | 6.0 | 207.0 | 11.4 |
| 0 3 15 | 1.5568 | 59.31 | 2 | 706.8 | 5.7 | 201.6 | 10.8 |
| 3 3 13 | 1.5521 | 59.51 | 2 | 819.1 | 7.5 | 235.4 | 14.7 |
| 4 4 5 | 1.5518 | 59.52 | 2 | 333.7 | 1.3 | 96.4 | 2.5 |
| 2 2 16 | 1.5460 | 59.77 | 2 | 378.7 | 1.6 | 120.5 | 3.8 |
| 4 4 −2 | 1.5418 | 59.95 | 2 | 236.9 | 0.6 | 81.3 | 1.7 |
| 2 −4 9 | 1.5322 | 60.36 | 2 | 857.4 | 8.0 | 274.1 | 19.5 |
| −4 2 9 | 1.5289 | 60.51 | 2 | 812.0 | 7.1 | 260.8 | 17.6 |
| 1 4 −11 | 1.5256 | 60.65 | 2 | 714.2 | 5.5 | 231.2 | 13.7 |
| 4 1 −11 | 1.5233 | 60.75 | 2 | 692.2 | 5.1 | 224.7 | 13.0 |
| 5 2 8 | 1.5180 | 60.99 | 2 | 257.8 | 0.7 | 87.1 | 1.9 |
| 2 5 8 | 1.5174 | 61.01 | 2 | 265.8 | 0.8 | 89.9 | 2.1 |
| 1 −2 16 | 1.5049 | 61.58 | 2 | 726.3 | 5.5 | 235.1 | 13.9 |
| −2 1 16 | 1.5023 | 61.69 | 2 | 718.0 | 5.4 | 232.4 | 13.5 |
| 5 2 9 | 1.4854 | 62.48 | 2 | 303.8 | 0.9 | 105.5 | 2.7 |
| 2 5 9 | 1.4846 | 62.51 | 2 | 297.4 | 0.9 | 103.4 | 2.6 |
| 5 −1 10 | 1.4246 | 65.46 | 2 | 273.7 | 0.7 | 94.5 | 2.1 |
| −1 5 10 | 1.4226 | 65.57 | 2 | 277.6 | 0.7 | 96.5 | 2.1 |
| 4 4 10 | 1.4213 | 65.63 | 2 | 260.4 | 0.6 | 94.0 | 2.0 |
| 0 6 2 | 1.4093 | 66.27 | 2 | 278.8 | 0.7 | 100.1 | 2.3 |
| 6 0 2 | 1.4089 | 66.29 | 2 | 284.3 | 0.7 | 102.1 | 2.4 |
| 1 1 19 | 1.4075 | 66.36 | 2 | 269.2 | 0.6 | 95.8 | 2.1 |
| 4 4 −7 | 1.4028 | 66.61 | 2 | 256.9 | 0.6 | 93.7 | 2.0 |
| 4 −2 13 | 1.3852 | 67.57 | 2 | 426.0 | 1.5 | 141.5 | 4.4 |
| −2 4 13 | 1.3823 | 67.73 | 2 | 444.4 | 1.7 | 148.6 | 4.8 |
| 6 0 −3 | 1.3739 | 68.20 | 2 | 262.8 | 0.6 | 92.1 | 1.8 |
| 0 6 −4 | 1.3584 | 69.09 | 2 | 824.1 | 5.5 | 274.1 | 16.1 |
| 6 0 −4 | 1.3567 | 69.19 | 2 | 800.0 | 5.2 | 266.7 | 15.2 |
| 2 2 −17 | 1.3532 | 69.39 | 2 | 717.7 | 4.2 | 238.1 | 12.0 |

## Limits

Texture, absorption, anomalous scattering and diffuse scattering are left out. Each ordering is periodic, so lines that come only from its order would be weaker, broader or absent in a disordered sample.
